# The orderings of BeXe5Cl12 on framework F1

The nominal charges in BeXe5Cl12 are Be +2, Xe +2 and Cl -1. This lists ways in which its elements can be arranged on one framework, each relaxed, atoms and cell together. These energies come from a learned interatomic potential, not from DFT, and are for static structures at zero pressure.

Framework F1 was taken from state S1. In its cell of 36 atoms, Be and Xe share sites, which gives 66 arrangements. With the shared sites taken as alike it has space group P1, and 1 symmetry operations map the cell on itself. Symmetry leaves 66 distinct ones, and all were relaxed. In 65 the atoms left the framework as they relaxed. Most random orderings don't keep this framework.

The mean cell, in Å and degrees: a 5.124, b 15.381, c 17.071, α 77.8, β 85.5, γ 88.3
Its other atoms, in fractional coordinates:
Cl 0.028 0.591 0.531
Cl 0.563 0.531 0.424
Cl 0.520 0.457 0.609
Cl 0.055 0.398 0.501
Cl 0.141 0.035 0.548
Cl 0.893 0.966 0.502
Cl 0.702 0.521 0.974
Cl 0.458 0.505 0.073
Cl 0.760 0.128 0.999
Cl 0.330 0.680 0.887
Cl 0.692 0.301 0.140
Cl 0.263 0.121 0.859
Cl 0.002 0.061 0.808
Cl 0.966 0.214 0.186
Cl 0.039 0.763 0.849
Cl 0.440 0.103 0.074
Cl 0.026 0.312 0.722
Cl 0.712 0.304 0.799
Cl 0.559 0.289 0.384
Cl 0.882 0.216 0.406
Cl 0.159 0.781 0.622
Cl 0.469 0.704 0.654
Cl 0.424 0.691 0.242
Cl 0.093 0.684 0.312
The shared sites:
1 0.792 0.494 0.516
2 0.291 0.495 0.516
3 0.533 0.187 0.619
4 0.398 0.069 0.315
5 0.606 0.919 0.730
6 0.572 0.803 0.422
7 0.926 0.692 0.089
8 0.926 0.548 0.767
9 0.092 0.447 0.257
10 0.230 0.335 0.951
11 0.462 0.893 0.979
12 0.945 0.926 0.185

Each line gives the elements on the shared sites in that order, the space group before relaxing if it isn't P1, the number of arrangements that symmetry makes the same as this one, the relaxed volume in Å³/atom, and the energy in meV per atom above the lowest state of BeXe5Cl12 that the search found. 

Xe Xe Be Xe Xe Be Xe Xe Xe Xe Xe Xe, ×1, 39.10, +64.7, left the framework
Xe Xe Xe Xe Xe Xe Xe Be Xe Xe Xe Be, ×1, 39.50, +289.2, left the framework
Be Be Xe Xe Xe Xe Xe Xe Xe Xe Xe Xe, ×1, 36.42, 0.0
Xe Xe Be Xe Xe Xe Xe Xe Be Xe Xe Xe, ×1, 38.14, +114.6, left the framework
Be Xe Xe Xe Be Xe Xe Xe Xe Xe Xe Xe, ×1, 37.05, +84.1, left the framework
Be Xe Xe Xe Xe Xe Be Xe Xe Xe Xe Xe, ×1, 37.51, +86.3, left the framework
Xe Xe Xe Xe Xe Be Be Xe Xe Xe Xe Xe, ×1, 40.27, +110.3, left the framework
Xe Xe Xe Xe Xe Xe Xe Xe Xe Xe Be Be, ×1, 40.63, +367.1, left the framework
Xe Xe Xe Xe Be Be Xe Xe Xe Xe Xe Xe, ×1, 39.45, +118.3, left the framework
Xe Be Xe Xe Xe Be Xe Xe Xe Xe Xe Xe, ×1, 37.40, +136.7, left the framework
Xe Xe Xe Be Xe Xe Xe Xe Xe Xe Xe Be, ×1, 41.60, +233.8, left the framework
Xe Be Xe Xe Xe Xe Xe Xe Be Xe Xe Xe, ×1, 36.47, +143.8, left the framework
Be Xe Be Xe Xe Xe Xe Xe Xe Xe Xe Xe, ×1, 37.24, +82.5, left the framework
Xe Xe Xe Xe Be Xe Xe Xe Be Xe Xe Xe, ×1, 37.31, +194.6, left the framework
Xe Xe Xe Xe Xe Xe Xe Xe Xe Be Xe Be, ×1, 37.83, +332.4, left the framework
Xe Xe Xe Xe Xe Xe Be Xe Be Xe Xe Xe, ×1, 38.58, +154.3, left the framework
Xe Be Xe Xe Be Xe Xe Xe Xe Xe Xe Xe, ×1, 37.37, +86.4, left the framework
Xe Xe Xe Be Xe Xe Xe Xe Xe Xe Be Xe, ×1, 38.18, +333.3, left the framework
Xe Be Xe Xe Xe Xe Be Xe Xe Xe Xe Xe, ×1, 37.28, +85.5, left the framework
Xe Xe Xe Xe Be Xe Be Xe Xe Xe Xe Xe, ×1, 38.61, +182.4, left the framework
Xe Xe Xe Xe Xe Be Xe Xe Be Xe Xe Xe, ×1, 40.30, +134.3, left the framework
Xe Xe Xe Xe Xe Xe Xe Xe Xe Be Be Xe, ×1, 38.39, +358.7, left the framework
Xe Xe Xe Be Xe Xe Xe Xe Xe Be Xe Xe, ×1, 39.90, +72.2, left the framework
Xe Be Be Xe Xe Xe Xe Xe Xe Xe Xe Xe, ×1, 36.81, +132.9, left the framework
Xe Xe Xe Be Xe Xe Xe Be Xe Xe Xe Xe, ×1, 41.81, +240.9, left the framework
Xe Xe Xe Xe Xe Xe Xe Be Xe Xe Be Xe, ×1, 39.69, +331.8, left the framework
Xe Xe Be Xe Xe Xe Be Xe Xe Xe Xe Xe, ×1, 38.28, +102.4, left the framework
Xe Xe Be Xe Be Xe Xe Xe Xe Xe Xe Xe, ×1, 39.10, +122.6, left the framework
Be Xe Xe Xe Xe Xe Xe Xe Be Xe Xe Xe, ×1, 39.69, +68.6, left the framework
Be Xe Xe Xe Xe Be Xe Xe Xe Xe Xe Xe, ×1, 36.79, +55.4, left the framework
Xe Xe Xe Xe Xe Xe Xe Be Xe Be Xe Xe, ×1, 39.12, +142.2, left the framework
Xe Xe Xe Xe Be Xe Xe Xe Xe Be Xe Xe, ×1, 38.66, +261.8, left the framework
Xe Xe Xe Xe Xe Xe Xe Xe Be Xe Xe Be, ×1, 36.13, +304.5, left the framework
Xe Xe Xe Xe Xe Xe Be Xe Xe Be Xe Xe, ×1, 39.34, +104.3, left the framework
Xe Be Xe Xe Xe Xe Xe Xe Xe Be Xe Xe, ×1, 37.90, +88.9, left the framework
Xe Xe Xe Be Xe Xe Be Xe Xe Xe Xe Xe, ×1, 38.94, +228.2, left the framework
Xe Be Xe Xe Xe Xe Xe Xe Xe Xe Be Xe, ×1, 37.84, +286.5, left the framework
Xe Xe Xe Be Be Xe Xe Xe Xe Xe Xe Xe, ×1, 38.08, +146.0, left the framework
Xe Xe Xe Xe Be Xe Xe Xe Xe Xe Be Xe, ×1, 39.77, +120.9, left the framework
Xe Be Xe Be Xe Xe Xe Xe Xe Xe Xe Xe, ×1, 37.71, +88.6, left the framework
Xe Xe Xe Xe Xe Be Xe Xe Xe Xe Xe Be, ×1, 39.05, +187.4, left the framework
Xe Xe Xe Xe Xe Xe Be Xe Xe Xe Be Xe, ×1, 38.53, +286.1, left the framework
Xe Xe Be Xe Xe Xe Xe Be Xe Xe Xe Xe, ×1, 38.37, +221.2, left the framework
Be Xe Xe Xe Xe Xe Xe Xe Xe Xe Xe Be, ×1, 37.76, +283.7, left the framework
Xe Xe Be Xe Xe Xe Xe Xe Xe Be Xe Xe, ×1, 38.18, +254.9, left the framework
Xe Be Xe Xe Xe Xe Xe Be Xe Xe Xe Xe, ×1, 39.24, +107.1, left the framework
Xe Xe Be Be Xe Xe Xe Xe Xe Xe Xe Xe, ×1, 37.67, +135.7, left the framework
Xe Xe Xe Xe Xe Xe Be Be Xe Xe Xe Xe, ×1, 38.68, +122.2, left the framework
Xe Xe Be Xe Xe Xe Xe Xe Xe Xe Be Xe, ×1, 39.52, +274.1, left the framework
Xe Xe Xe Xe Be Xe Xe Be Xe Xe Xe Xe, ×1, 39.34, +134.5, left the framework
Be Xe Xe Be Xe Xe Xe Xe Xe Xe Xe Xe, ×1, 37.71, +87.4, left the framework
Xe Xe Xe Xe Xe Xe Xe Be Be Xe Xe Xe, ×1, 39.36, +131.0, left the framework
Be Xe Xe Xe Xe Xe Xe Xe Xe Xe Be Xe, ×1, 37.90, +286.3, left the framework
Xe Xe Be Xe Xe Xe Xe Xe Xe Xe Xe Be, ×1, 39.68, +135.2, left the framework
Xe Xe Xe Xe Xe Be Xe Be Xe Xe Xe Xe, ×1, 39.09, +132.6, left the framework
Be Xe Xe Xe Xe Xe Xe Xe Xe Be Xe Xe, ×1, 37.08, +85.2, left the framework
Xe Xe Xe Be Xe Xe Xe Xe Be Xe Xe Xe, ×1, 37.99, +157.5, left the framework
Xe Xe Xe Xe Xe Be Xe Xe Xe Be Xe Xe, ×1, 39.25, +128.2, left the framework
Be Xe Xe Xe Xe Xe Xe Be Xe Xe Xe Xe, ×1, 37.67, +36.3, left the framework
Xe Xe Xe Xe Xe Xe Xe Xe Be Xe Be Xe, ×1, 39.94, +401.4, left the framework
Xe Xe Xe Xe Xe Xe Be Xe Xe Xe Xe Be, ×1, 37.82, +183.9, left the framework
Xe Xe Xe Xe Xe Be Xe Xe Xe Xe Be Xe, ×1, 38.88, +303.4, left the framework
Xe Xe Xe Xe Xe Xe Xe Xe Be Be Xe Xe, ×1, 38.83, +116.8, left the framework
Xe Xe Xe Xe Be Xe Xe Xe Xe Xe Xe Be, ×1, 43.02, +196.1, left the framework
Xe Be Xe Xe Xe Xe Xe Xe Xe Xe Xe Be, ×1, 37.05, +85.7, left the framework
Xe Xe Xe Be Xe Be Xe Xe Xe Xe Xe Xe, ×1, 40.33, +111.3, left the framework

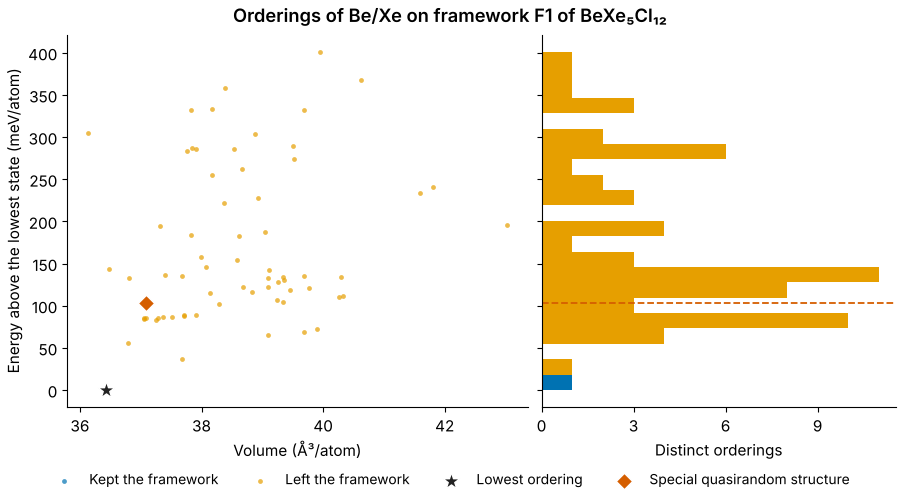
The 66 distinct orderings of Be/Xe in the 36-atom cell of framework F1 lie from 0.0 to +401.4 meV/atom once relaxed. The special quasirandom structure lies at +103.5. The mean over all arrangements is +169.4. In 65 the atoms left the framework.
